# Raman spectrum: Ca2Hf3Se8S24, polymorph S2

The nominal charges in Ca2Hf3Se8S24 are Ca +2, Hf +4, Se +4 and S -2.

## The Raman tensors

A vibration scatters light if it changes the polarisability. The modes are from r²SCAN+rVV10. Third-order perturbation theory in r²SCAN, in our DFT code, gives how a shift of each atom changes the cell's polarisability. It also gives an estimate of its own error.

It returned these slopes of the polarisability in Å², for a shift of each atom along each axis, and 0.747 Å² as its estimate of any one's error. They were then made to sum to zero over the atoms, and averaged over the symmetry.

| Atom | Shift | xx | yy | zz | yz | xz | xy |
| --- | --- | --- | --- | --- | --- | --- | --- |
| S1 | x | -49.0333 | -12.6862 | -1.5851 | 5.3867 | -5.9886 | -5.7952 |
| S1 | y | -10.8852 | -6.9572 | 4.7836 | -1.5970 | 4.8745 | -18.5960 |
| S1 | z | -6.4074 | -3.8290 | -13.5584 | 1.7988 | -2.3075 | 12.0930 |
| S2 | x | 17.9871 | 8.8865 | 22.4128 | 3.8217 | 4.9501 | 3.8978 |
| S2 | y | 8.1260 | 12.4097 | 14.3814 | 11.9038 | -3.4029 | -0.5711 |
| S2 | z | 6.7599 | 12.5906 | 38.0383 | 9.7218 | -2.6417 | -4.8406 |
| S3 | x | -1.2832 | 3.3387 | -3.4363 | 0.9310 | -2.9248 | 10.9583 |
| S3 | y | 8.4126 | 30.7225 | 23.3666 | 4.3164 | -9.7111 | 4.7584 |
| S3 | z | 2.2820 | 5.6311 | 26.6001 | 13.0808 | -7.1447 | -0.4837 |
| S4 | x | -12.1569 | -0.7097 | -2.2329 | 1.5017 | 8.0350 | 7.0120 |
| S4 | y | 9.5301 | 13.0666 | 6.4044 | -4.0280 | -0.3149 | -6.3843 |
| S4 | z | -2.0062 | -5.0219 | -11.1212 | 3.2450 | -3.8329 | 4.7866 |
| S5 | x | 23.9275 | 7.4841 | 26.6740 | -12.0265 | 6.0932 | -5.6278 |
| S5 | y | -7.2753 | -17.9582 | -13.8112 | 9.0551 | -3.7869 | 1.7566 |
| S5 | z | 8.1249 | 6.1019 | 21.2450 | -16.5196 | 16.4525 | -3.9810 |
| S6 | x | -10.5415 | -4.7992 | -13.6757 | 4.9600 | -10.6361 | -0.2916 |
| S6 | y | 0.8177 | -0.4825 | 18.3161 | -17.9181 | 4.7357 | -2.7325 |
| S6 | z | -13.8463 | -17.2145 | -41.6622 | 13.5556 | -4.5498 | 2.7972 |
| S7 | x | 9.3598 | 7.6818 | 6.2962 | 0.4060 | -6.7680 | -4.7158 |
| S7 | y | -10.2105 | -13.5486 | -6.5535 | 3.5848 | 0.6697 | 5.1983 |
| S7 | z | -9.3963 | -1.8114 | -20.1096 | -7.3684 | 4.8877 | 0.8160 |
| S8 | x | -10.7473 | -19.1999 | 0.6570 | 0.8508 | 1.0813 | 14.0166 |
| S8 | y | 11.0932 | 37.8073 | 2.9840 | 3.4088 | 1.4462 | -14.1956 |
| S8 | z | 0.6481 | 5.3692 | 4.4000 | 2.4286 | -1.5158 | 3.5275 |
| S9 | x | 0.7739 | 8.5626 | 6.2915 | 0.7279 | -3.0666 | -1.4323 |
| S9 | y | -1.0270 | 15.9919 | 7.6225 | -2.5320 | -7.4709 | 2.8221 |
| S9 | z | -11.0812 | -7.8443 | -22.5696 | 8.2919 | 10.4557 | -4.8611 |
| S10 | x | -2.8399 | -5.4624 | -2.3271 | 1.9597 | 0.2722 | -8.4419 |
| S10 | y | -7.0821 | -27.8090 | -13.7300 | -1.5073 | 1.5362 | 3.2627 |
| S10 | z | 8.0159 | 2.6952 | 15.5446 | -9.3549 | -0.4238 | -0.2080 |
| S11 | x | -4.2197 | -9.0199 | 8.2467 | -3.6120 | 6.1897 | 14.0944 |
| S11 | y | 10.8709 | 32.9974 | -5.0301 | -0.3867 | -1.6356 | -14.7405 |
| S11 | z | -3.7845 | -4.5944 | -12.7442 | 4.8257 | 1.0408 | -1.9761 |
| S12 | x | 23.6015 | 10.4489 | 25.4172 | -8.1758 | 6.2915 | -2.7390 |
| S12 | y | -7.8169 | -12.4207 | -15.0786 | 7.3129 | -3.1561 | 3.9624 |
| S12 | z | -7.0603 | 2.4632 | 29.8004 | -10.0907 | 17.6089 | -5.8234 |
| S13 | x | 36.3889 | 13.4217 | 7.7690 | -3.8480 | -25.4265 | 20.4089 |
| S13 | y | 13.8486 | 4.9810 | -8.6202 | -4.7899 | 2.8213 | 6.7750 |
| S13 | z | -45.3798 | -22.0306 | -23.6631 | 1.3051 | 13.8988 | -12.2747 |
| S14 | x | -59.8918 | -14.6167 | -14.2252 | 8.2764 | 23.7446 | -6.9985 |
| S14 | y | -5.5096 | -12.3102 | 5.6711 | -5.7528 | 5.9471 | -27.6368 |
| S14 | z | 47.5192 | 17.8570 | 38.5278 | 3.6013 | -20.5251 | 10.1192 |
| S15 | x | -2.2939 | 3.5826 | 0.1260 | 3.7552 | -1.4736 | -0.5290 |
| S15 | y | -0.0974 | -4.2528 | -6.6003 | 0.5098 | 3.5271 | 0.7858 |
| S15 | z | -7.7423 | -6.8071 | -7.6850 | -2.5994 | -2.8132 | 0.0304 |
| S16 | x | 11.8022 | -0.2673 | 3.8042 | 1.5515 | 0.3404 | 2.3598 |
| S16 | y | 7.1475 | 9.5055 | 8.7804 | 0.6234 | 1.7947 | 4.5982 |
| S16 | z | -0.4366 | 2.7602 | -17.7429 | 3.9241 | 3.0720 | 3.0649 |
| S17 | x | 8.7943 | 5.4031 | 14.6018 | 3.7161 | -12.2940 | 1.0348 |
| S17 | y | -0.4037 | -12.5878 | 0.4915 | -0.1708 | -0.6697 | -3.6689 |
| S17 | z | -19.2872 | -4.7159 | -28.4023 | 2.1781 | 13.6737 | -2.6963 |
| S18 | x | 1.7904 | -0.2737 | -3.5781 | -0.9489 | 14.6118 | -1.7588 |
| S18 | y | -9.3367 | -13.8342 | -11.0117 | 18.1332 | 4.9403 | 8.4728 |
| S18 | z | 27.6328 | 33.4362 | 59.6693 | 12.5543 | 6.6297 | 13.3451 |
| S19 | x | -62.7807 | -11.0879 | -21.7900 | -5.5107 | -3.6557 | -15.5241 |
| S19 | y | -16.6294 | -8.7452 | -6.3650 | -3.2217 | -0.1907 | -12.1695 |
| S19 | z | -9.8365 | -21.7511 | -37.2625 | -14.9963 | -26.0683 | -8.7476 |
| S20 | x | 25.9382 | 15.3105 | 6.9336 | 0.2812 | 3.8174 | -14.8934 |
| S20 | y | -18.2504 | -23.8874 | 0.3856 | 0.8245 | 2.4534 | 19.9424 |
| S20 | z | 7.5806 | 6.1931 | 12.3169 | -2.3885 | 2.9574 | -1.0119 |
| S21 | x | 42.0107 | 9.6216 | 3.6725 | -2.8962 | 0.2761 | 15.1163 |
| S21 | y | 31.6722 | 11.8220 | 5.4425 | 1.7192 | 0.2304 | 8.7034 |
| S21 | z | 3.2378 | 1.5912 | 11.0392 | 2.2837 | 3.8689 | -4.1002 |
| S22 | x | -8.7594 | -19.0923 | -13.5392 | -7.0430 | 9.2617 | 21.4377 |
| S22 | y | 17.8904 | 39.1737 | 4.7732 | 10.7163 | -4.7950 | -11.6591 |
| S22 | z | 5.2163 | 17.7280 | -10.2895 | 15.1094 | -10.2703 | -11.5844 |
| S23 | x | -1.7521 | -4.4317 | -3.3515 | 4.6120 | -6.7979 | -0.6882 |
| S23 | y | 1.0654 | -0.4362 | 12.1144 | -14.6246 | 6.4041 | -3.8366 |
| S23 | z | -0.4461 | -7.7564 | -27.6463 | 6.0439 | -5.2905 | 2.5785 |
| S24 | x | 45.4355 | -0.2248 | 18.2602 | 1.7206 | -22.5444 | 9.2786 |
| S24 | y | 23.2624 | 14.0463 | 13.4824 | -8.2330 | -4.1008 | 1.5624 |
| S24 | z | -32.4702 | -6.1760 | -18.4409 | 1.2326 | 12.3327 | -4.5354 |
| Ca1 | x | 5.4545 | 3.9568 | 1.8852 | 0.1813 | 3.2594 | 2.5635 |
| Ca1 | y | 0.9432 | 1.8484 | 1.3121 | 4.5965 | -1.2853 | 0.3163 |
| Ca1 | z | 14.4976 | 9.6881 | 23.6974 | 0.1133 | -4.3584 | 2.5785 |
| Ca2 | x | 10.8139 | 5.6006 | 4.8990 | -3.6318 | -0.9024 | 1.8982 |
| Ca2 | y | 1.9384 | 3.6545 | 2.5496 | -1.9778 | -1.5605 | 1.2594 |
| Ca2 | z | 16.8777 | 7.7827 | 26.4898 | -2.1851 | -2.6048 | -0.2261 |
| Se1 | x | -30.3207 | -14.1489 | -12.1337 | 8.2799 | 7.7722 | 3.6292 |
| Se1 | y | 16.2771 | 29.3703 | 0.6265 | 3.9259 | 10.3966 | -10.9824 |
| Se1 | z | 16.3334 | 12.5165 | 38.0499 | -3.1952 | -20.4783 | 13.1073 |
| Se2 | x | 24.9642 | 27.8753 | 21.5138 | 10.6229 | -4.7061 | -15.8436 |
| Se2 | y | -23.2406 | -42.0941 | -28.6870 | -12.3747 | 5.3653 | 20.9856 |
| Se2 | z | -3.9740 | 17.5261 | -10.4098 | -13.2565 | 11.1482 | -5.2559 |
| Se3 | x | -17.6565 | -0.1759 | -10.2742 | 1.0238 | 11.3075 | -10.8758 |
| Se3 | y | -14.0655 | -32.4095 | 2.5193 | 8.0340 | 1.2965 | 9.4470 |
| Se3 | z | 18.3425 | 4.4982 | 12.0715 | 0.6856 | -8.0327 | -0.1551 |
| Se4 | x | 33.7883 | 23.5011 | 4.3678 | -5.9389 | 11.1960 | -9.3489 |
| Se4 | y | -21.2814 | -13.9696 | -5.1998 | 11.3731 | -6.3574 | 19.9653 |
| Se4 | z | 25.3039 | 13.4784 | 17.8679 | -8.1056 | -3.3831 | 0.2797 |
| Se5 | x | -12.0103 | -15.6577 | -10.9127 | 4.0991 | -15.4252 | -8.1026 |
| Se5 | y | -10.5887 | 4.0217 | -8.2832 | -8.9008 | 0.9572 | -6.3297 |
| Se5 | z | -21.1331 | -15.0510 | -53.6525 | -7.4278 | 6.0699 | -1.6420 |
| Se6 | x | 5.9111 | -21.1954 | 4.3716 | -11.1419 | -8.0020 | 23.7632 |
| Se6 | y | 18.2338 | 47.9359 | 19.3419 | -9.2652 | -6.2837 | -5.9568 |
| Se6 | z | -10.1272 | -19.1334 | -46.6701 | -1.2287 | 12.8128 | -0.9512 |
| Se7 | x | -35.0944 | -13.2485 | -33.6383 | -8.2593 | 13.4680 | 1.6486 |
| Se7 | y | 2.1136 | 13.8914 | 6.4942 | 7.9676 | -1.7621 | -11.1846 |
| Se7 | z | 6.4749 | 2.7161 | 7.7026 | 2.4515 | -13.5924 | -0.2082 |
| Se8 | x | 11.6742 | 24.6177 | -5.9420 | 6.9521 | -12.0783 | -20.9804 |
| Se8 | y | -19.9731 | -68.7869 | -10.9553 | -20.8525 | 4.6704 | 22.5702 |
| Se8 | z | -14.9632 | -33.2004 | -7.8488 | -7.5916 | -8.0157 | 15.0897 |
| Hf1 | x | 4.8983 | -1.3477 | -15.7955 | 1.6190 | 5.1673 | -14.3448 |
| Hf1 | y | -11.1702 | -17.5810 | -24.4183 | 11.7634 | 7.8309 | 3.4248 |
| Hf1 | z | 7.7857 | 2.9190 | 62.5586 | -8.2024 | 5.8445 | -7.1996 |
| Hf2 | x | -4.1013 | -0.9770 | -10.8131 | -7.6001 | 3.8852 | -2.5718 |
| Hf2 | y | 12.4752 | -0.3164 | 6.4064 | 0.3106 | -12.5157 | 7.3289 |
| Hf2 | z | -6.2634 | -8.0387 | -38.2339 | 4.1620 | 12.5469 | -1.5393 |
| Hf3 | x | -19.8316 | -10.6709 | -8.9496 | 3.3965 | 1.6697 | -1.6142 |
| Hf3 | y | -0.8744 | 7.1414 | -3.9052 | -1.9464 | -2.8981 | -7.2534 |
| Hf3 | z | 3.0087 | -0.5661 | 4.0931 | 1.9181 | -7.4518 | 0.0883 |

Summing over the atoms with a mode's eigenvector, over the roots of the masses, gives its Raman tensor, in Å²/√amu. A degenerate mode has one for each partner.

| cm⁻¹ | Symmetry | xx | yy | zz | yz | xz | xy |
| --- | --- | --- | --- | --- | --- | --- | --- |
| 23.4 | A | -1.042 | 0.459 | 0.532 | 0.360 | 0.821 | -0.405 |
| 28.7 | A | 0.575 | 0.338 | -0.284 | 0.300 | -0.158 | -0.536 |
| 34.6 | A | -0.690 | -0.704 | 0.881 | 0.513 | -0.295 | 0.163 |
| 38.9 | A | 0.561 | 0.163 | 0.831 | 0.500 | -0.276 | -0.408 |
| 42.7 | A | -0.040 | -0.027 | 0.897 | 0.825 | -0.464 | -0.605 |
| 45.5 | A | 0.202 | -0.493 | 2.115 | 0.794 | -0.375 | 0.397 |
| 46.6 | A | 0.806 | 0.057 | -0.221 | 0.003 | 0.078 | -0.590 |
| 49.4 | A | -1.825 | -0.393 | 0.682 | 0.533 | 0.512 | 0.232 |
| 53.1 | A | -0.976 | -0.583 | 1.131 | -0.052 | 0.707 | -0.467 |
| 54.6 | A | 0.906 | 0.367 | 0.859 | 0.653 | -0.709 | -0.235 |
| 57.2 | A | 0.211 | 0.570 | 1.662 | -0.146 | -0.446 | -1.139 |
| 58.7 | A | -0.411 | -0.755 | 1.165 | 0.032 | -1.055 | 0.498 |
| 61.9 | A | 0.616 | -1.478 | -0.624 | -1.459 | -0.549 | 0.682 |
| 66.0 | A | -2.009 | -0.117 | -1.327 | -0.212 | 0.865 | -0.243 |
| 69.4 | A | 0.488 | 1.175 | -0.341 | -0.484 | -0.156 | 0.155 |
| 70.8 | A | -0.341 | -0.236 | 1.289 | 0.459 | 0.459 | -0.242 |
| 73.6 | A | 0.441 | -1.204 | 0.479 | 0.307 | 0.182 | 0.527 |
| 74.5 | A | 0.468 | 0.714 | -0.375 | 0.396 | -1.116 | 0.260 |
| 77.0 | A | -1.026 | -0.121 | -0.479 | 0.159 | 1.906 | 0.427 |
| 78.6 | A | -1.727 | 1.003 | 0.105 | -0.145 | -0.285 | 1.371 |
| 82.1 | A | 0.838 | -1.149 | -0.488 | 0.092 | -0.873 | 0.147 |
| 83.7 | A | -0.589 | 2.122 | 0.267 | -0.128 | -1.323 | -0.435 |
| 84.4 | A | 0.743 | 1.608 | -1.547 | 0.044 | 0.071 | -0.627 |
| 88.3 | A | -0.741 | -1.970 | -0.125 | 0.262 | -0.418 | 0.017 |
| 92.2 | A | 0.873 | 2.087 | -1.100 | -0.765 | 1.557 | -0.861 |
| 94.1 | A | -0.546 | -0.370 | -0.400 | -1.206 | 0.635 | -0.090 |
| 95.8 | A | -0.644 | -0.604 | -1.783 | 0.206 | 1.300 | -0.098 |
| 101.4 | A | -0.551 | -0.902 | -1.065 | -0.185 | 0.991 | 0.146 |
| 104.3 | A | 1.378 | 0.175 | 3.311 | 0.226 | 0.226 | -0.005 |
| 105.6 | A | -1.026 | -1.089 | 0.934 | -0.613 | -0.153 | -1.059 |
| 107.9 | A | -0.111 | 1.837 | 0.040 | 1.002 | -0.901 | -1.513 |
| 110.1 | A | -0.313 | 0.910 | 1.303 | 1.040 | 0.412 | -0.058 |
| 114.5 | A | -1.103 | -1.172 | -1.616 | -0.884 | -0.685 | 0.909 |
| 116.1 | A | 2.561 | -0.608 | 0.679 | -0.158 | -0.964 | 0.722 |
| 119.0 | A | 2.493 | 1.854 | 1.923 | 0.610 | 0.527 | 0.901 |
| 120.4 | A | 2.416 | 0.821 | 1.383 | 0.564 | -0.089 | -0.738 |
| 122.7 | A | -0.862 | -3.078 | 0.656 | -0.652 | -2.634 | 0.941 |
| 126.0 | A | -0.584 | 1.380 | -1.417 | 0.585 | 0.185 | -0.496 |
| 131.2 | A | -0.006 | -0.292 | -0.277 | -0.073 | -0.042 | -0.048 |
| 135.9 | A | -2.483 | -0.948 | 0.406 | 1.899 | 0.019 | -0.178 |
| 137.1 | A | -0.131 | 1.912 | 1.030 | 2.279 | -0.444 | -1.488 |
| 141.4 | A | 0.057 | -0.576 | 0.405 | 0.189 | -0.421 | 0.445 |
| 146.6 | A | 1.712 | 0.570 | -0.339 | -0.160 | 1.753 | -1.148 |
| 147.6 | A | -1.308 | -1.776 | -2.726 | -0.430 | 1.635 | 2.043 |
| 150.7 | A | 2.202 | -0.513 | -0.875 | -0.698 | 1.189 | -1.163 |
| 152.2 | A | 1.732 | 1.327 | 2.401 | -0.997 | -0.608 | 1.075 |
| 156.8 | A | -0.893 | -0.041 | -2.184 | 1.688 | -0.400 | -0.009 |
| 158.6 | A | 1.715 | -0.207 | 0.599 | 0.059 | -1.158 | -0.376 |
| 163.5 | A | 0.095 | -0.559 | -1.184 | -1.402 | 0.174 | -1.209 |
| 176.3 | A | -0.947 | -0.151 | 4.728 | 0.538 | -1.191 | -0.250 |
| 177.3 | A | -2.481 | -1.347 | -2.941 | -0.526 | 2.671 | 1.828 |
| 187.1 | A | -5.056 | -4.550 | -4.219 | -0.785 | 1.427 | -2.153 |
| 189.1 | A | 0.413 | 0.170 | 1.634 | -0.196 | -1.093 | -1.758 |
| 197.4 | A | -3.687 | -4.260 | -0.136 | -1.276 | 0.942 | 0.095 |
| 200.9 | A | -0.199 | 1.040 | -0.706 | 0.027 | -0.081 | 0.889 |
| 202.9 | A | 1.160 | -1.538 | 0.960 | -0.842 | 0.110 | 0.169 |
| 208.0 | A | -0.732 | 0.915 | 0.759 | -0.531 | 1.107 | -0.270 |
| 210.0 | A | 1.624 | -0.767 | -3.341 | -0.831 | 1.850 | 0.130 |
| 214.6 | A | 0.448 | 1.416 | 2.888 | -1.000 | -1.348 | 0.378 |
| 215.0 | A | 1.669 | 0.324 | -1.350 | -0.352 | -1.607 | -0.844 |
| 222.0 | A | 1.464 | -0.983 | 2.230 | 1.217 | 1.757 | -0.475 |
| 224.1 | A | -4.037 | -3.533 | -4.878 | -0.680 | -0.569 | 2.901 |
| 224.7 | A | -3.724 | -5.793 | -1.295 | 1.256 | -1.175 | 2.823 |
| 227.6 | A | -0.087 | -3.721 | -2.872 | 1.177 | 0.761 | -0.497 |
| 231.0 | A | -0.504 | 0.795 | -0.028 | 1.182 | 0.720 | -0.706 |
| 232.5 | A | -0.132 | 3.019 | -0.942 | 0.708 | -0.330 | -0.212 |
| 235.2 | A | 2.499 | 4.836 | 4.821 | 0.455 | -1.392 | 0.998 |
| 236.4 | A | -2.541 | -2.889 | -6.232 | 0.954 | 0.651 | 1.209 |
| 242.1 | A | -0.561 | 3.246 | 0.378 | -0.324 | -0.727 | 0.646 |
| 243.6 | A | -1.709 | -2.868 | -1.910 | 0.796 | 0.391 | 0.009 |
| 252.2 | A | -0.412 | -1.889 | -2.506 | -0.702 | 0.716 | 0.242 |
| 257.0 | A | 0.693 | -2.801 | -0.017 | 0.140 | 2.040 | 0.358 |
| 258.5 | A | -3.362 | -0.270 | -1.249 | 0.398 | -0.142 | -0.520 |
| 262.8 | A | 1.673 | -1.160 | 1.563 | -2.331 | 0.634 | -0.770 |
| 265.1 | A | -1.626 | -0.804 | -3.974 | 1.711 | 0.061 | -0.747 |
| 269.1 | A | -2.481 | 2.679 | -1.442 | -0.456 | 1.872 | -0.991 |
| 270.0 | A | -4.297 | -3.705 | -5.572 | 0.647 | 0.696 | 0.278 |
| 271.7 | A | 0.605 | -0.149 | 3.318 | 0.165 | -1.393 | 0.799 |
| 276.4 | A | 0.651 | -1.680 | -1.349 | 0.281 | -0.114 | 0.226 |
| 278.1 | A | -0.744 | 1.064 | 1.799 | -1.353 | -0.842 | -0.994 |
| 280.7 | A | -1.699 | -0.454 | 0.075 | 0.039 | 0.227 | 0.420 |
| 282.9 | A | 1.475 | 2.013 | -3.719 | 0.321 | 0.215 | -1.542 |
| 285.5 | A | -3.190 | -1.005 | -2.877 | -1.218 | -0.229 | 2.008 |
| 285.7 | A | -1.801 | -2.489 | -4.218 | -0.580 | 0.863 | 0.753 |
| 289.4 | A | -0.200 | -1.260 | -2.438 | 0.687 | -1.271 | -0.063 |
| 295.5 | A | 0.522 | 0.493 | 3.257 | 0.163 | 0.398 | 0.025 |
| 303.2 | A | -1.343 | -0.777 | -1.020 | 1.327 | 0.484 | 0.141 |
| 311.8 | A | -3.106 | -8.558 | -0.198 | -2.825 | 1.158 | 4.594 |
| 314.0 | A | -1.154 | -4.269 | -3.093 | -2.652 | 1.599 | 0.648 |
| 330.5 | A | 5.090 | 6.138 | 9.927 | 3.569 | 4.193 | 3.955 |
| 340.9 | A | -4.344 | 3.295 | -1.274 | 0.862 | 0.441 | -5.447 |
| 357.6 | A | 0.311 | 0.752 | 2.077 | 1.130 | 0.797 | 0.908 |
| 358.7 | A | -3.762 | -2.418 | -5.325 | -0.446 | 2.702 | 0.217 |
| 364.8 | A | -2.327 | -0.633 | -1.701 | 1.450 | -0.128 | -1.563 |
| 373.2 | A | 8.967 | 7.626 | 1.722 | 0.474 | -0.994 | -0.802 |
| 384.6 | A | 16.074 | 4.604 | 4.304 | -0.290 | -7.865 | 5.832 |
| 392.3 | A | -2.665 | -0.235 | -4.375 | -1.250 | -0.047 | -0.821 |
| 430.6 | A | -11.145 | -0.908 | -4.355 | -0.970 | 1.900 | -3.059 |
| 444.2 | A | 4.823 | 2.425 | 5.621 | 2.173 | -0.898 | 0.924 |
| 458.3 | A | -4.981 | -3.034 | -2.074 | -0.076 | 1.083 | -0.073 |
| 459.2 | A | -0.842 | -1.848 | -8.314 | 2.203 | -2.892 | 0.890 |
| 465.7 | A | -5.763 | -4.471 | -11.196 | 5.327 | -3.257 | 1.121 |
| 500.7 | A | 9.132 | 5.277 | 8.467 | -1.431 | -2.551 | -1.384 |
| 506.3 | A | -1.634 | -1.264 | -1.191 | 0.215 | 1.335 | 1.214 |
| 514.0 | A | 6.291 | 4.015 | -0.431 | -2.228 | 1.476 | -4.395 |
| 517.0 | A | -1.190 | 0.923 | -3.270 | 1.945 | -0.469 | -1.847 |
| 519.7 | A | 3.820 | 8.502 | 3.902 | 1.258 | -0.463 | -3.006 |
| 530.1 | A | -6.305 | -2.716 | 0.409 | 0.872 | -1.049 | -3.719 |

## The lines of a powder

A powder sees only a tensor's mean a and its anisotropy γ, summed in squares over any partners. The activity, here for each primitive cell, is 45a² + 7γ², and the depolarisation ratio is 3γ²/(45a² + 4γ²), which is 0.75 unless the mode keeps the whole symmetry. For the strongest line, at 385 cm⁻¹ (A), a² = 69.3409 and γ² = 422.9470 Å⁴/amu, so 45a² + 7γ² = 6080.97. A line's area is the activity times (ν₀ − ν)⁴ (n + 1)/ν, where ν₀ is the laser's 18,797 cm⁻¹ and n is the mode's occupation, here 0.188 at 300 K. These modes include polar ones. Light that is sent straight back makes a wave along its own path, whose field mixes those modes and moves some of their scattering to other frequencies. So the waves were found for 300 directions, and each one's scattering was shared among the modes that it is made of, with a weight of 1/(1 + (Δ/15 cm⁻¹)⁴) for its distance Δ from each. That usually lowers a polar line's activity, and mixing can raise it. The depolarisation ratios are those of the plain tensors. For this line the activity that is seen becomes 6076.25. As the share of the light that is sent straight back, this line's is 1355 × 10⁻⁹ per cm and steradian.

| cm⁻¹ | Symmetry | a² | γ² | Activity (Å⁴/amu) | Activity seen | Depolarisation | Area (strongest = 100) | Kinetic energy and motion |
| --- | --- | --- | --- | --- | --- | --- | --- | --- |
| 23.4 | A | 0.0003 | 5.27 | 36.9 | 37.1 | 0.75 | 85.8 | Se 69%, S 19% |
| 28.7 | A | 0.0439 | 1.80 | 14.5 | 14.6 | 0.59 | 22.8 | Se 56%, S 27% |
| 34.6 | A | 0.0293 | 3.62 | 26.7 | 27.1 | 0.69 | 29.4 | Se 67%, S 21% |
| 38.9 | A | 0.269 | 1.81 | 24.8 | 24.2 | 0.28 | 21.0 | S 38%, Se 37%, Hf 23% |
| 42.7 | A | 0.0766 | 4.65 | 36.0 | 36.7 | 0.63 | 26.6 | Se 41%, S 41% |
| 45.5 | A | 0.370 | 8.26 | 74.5 | 73.4 | 0.50 | 47.2 | Se 65%, S 24% |
| 46.6 | A | 0.0459 | 1.91 | 15.4 | 14.6 | 0.59 | 9.0 | Se 41%, S 37%, Hf 21% |
| 49.4 | A | 0.262 | 6.55 | 57.6 | 58.1 | 0.52 | 31.9 | S 49%, Se 35% |
| 53.1 | A | 0.0203 | 5.93 | 42.4 | 41.9 | 0.72 | 20.0 | Se 46%, S 46% |
| 54.6 | A | 0.505 | 3.22 | 45.3 | 48.3 | 0.27 | 22.0 | S 46%, Se 45% |
| 57.2 | A | 0.663 | 6.27 | 73.7 | 74.3 | 0.34 | 31.0 | S 71%, Se 18% |
| 58.7 | A | 0 | 7.23 | 50.6 | 48.4 | 0.75 | 19.2 | Se 50%, S 35% |
| 61.9 | A | 0.246 | 12.0 | 95.1 | 95.4 | 0.61 | 34.3 | S 58%, Se 27% |
| 66.0 | A | 1.32 | 5.31 | 96.8 | 96.1 | 0.20 | 30.6 | Se 50%, S 41% |
| 69.4 | A | 0.194 | 2.58 | 26.8 | 26.6 | 0.41 | 7.7 | Se 60%, S 28% |
| 70.8 | A | 0.0562 | 3.94 | 30.1 | 30.4 | 0.65 | 8.5 | Se 44%, S 42% |
| 73.6 | A | 0.0090 | 3.99 | 28.3 | 27.0 | 0.73 | 7.0 | Se 41%, S 31%, Hf 27% |
| 74.5 | A | 0.0725 | 5.39 | 41.0 | 41.2 | 0.65 | 10.5 | S 46%, Se 41% |
| 77.0 | A | 0.294 | 12.1 | 98.2 | 98.3 | 0.59 | 23.5 | S 66%, Se 23% |
| 78.6 | A | 0.0425 | 11.8 | 84.2 | 84.8 | 0.72 | 19.5 | S 51%, Se 29%, Hf 17% |
| 82.1 | A | 0.0710 | 5.45 | 41.3 | 41.4 | 0.65 | 8.8 | S 55%, Se 24%, Hf 19% |
| 83.7 | A | 0.360 | 11.6 | 97.6 | 88.7 | 0.56 | 18.2 | S 42%, Hf 31%, Se 26% |
| 84.4 | A | 0.0718 | 9.18 | 67.5 | 74.9 | 0.69 | 15.1 | Se 60%, S 26% |
| 88.3 | A | 0.894 | 3.38 | 63.8 | 64.5 | 0.19 | 12.0 | S 46%, Se 24%, Hf 17% |
| 92.2 | A | 0.384 | 19.0 | 150 | 146 | 0.61 | 25.2 | S 59%, Hf 16%, Se 15% |
| 94.1 | A | 0.192 | 5.62 | 48.0 | 47.8 | 0.54 | 7.9 | S 63% |
| 95.8 | A | 1.02 | 6.57 | 91.9 | 104 | 0.27 | 16.8 | S 44%, Se 33%, Hf 15% |
| 101.4 | A | 0.705 | 3.32 | 55.0 | 47.2 | 0.22 | 6.8 | S 44%, Hf 24%, Se 18% |
| 104.3 | A | 2.63 | 7.81 | 173 | 173 | 0.16 | 23.9 | S 47%, Se 30% |
| 105.6 | A | 0.155 | 8.54 | 66.7 | 67.6 | 0.62 | 9.1 | S 57%, Hf 18% |
| 107.9 | A | 0.347 | 15.8 | 126 | 129 | 0.60 | 16.7 | Se 43%, S 27%, Hf 21% |
| 110.1 | A | 0.401 | 5.90 | 59.3 | 58.9 | 0.42 | 7.4 | S 49%, Se 21%, Ca 16% |
| 114.5 | A | 1.68 | 6.47 | 121 | 117 | 0.19 | 13.7 | S 66%, Se 21% |
| 116.1 | A | 0.770 | 12.0 | 119 | 118 | 0.44 | 13.5 | S 47%, Ca 20%, Se 17% |
| 119.0 | A | 4.37 | 4.75 | 230 | 234 | 0.07 | 25.5 | S 74% |
| 120.4 | A | 2.37 | 4.58 | 139 | 134 | 0.11 | 14.3 | S 47%, Hf 27% |
| 122.7 | A | 1.20 | 35.3 | 301 | 306 | 0.54 | 31.7 | Se 56%, S 33% |
| 126.0 | A | 0.0429 | 8.06 | 58.3 | 53.9 | 0.71 | 5.3 | S 49%, Se 36% |
| 131.2 | A | 0.0367 | 0.106 | 2.39 | 3.61 | 0.15 | 0.3 | S 61%, Ca 25% |
| 135.9 | A | 1.02 | 17.2 | 166 | 176 | 0.45 | 15.2 | S 54%, Se 39% |
| 137.1 | A | 0.878 | 26.0 | 221 | 214 | 0.54 | 18.2 | Se 45%, S 41% |
| 141.4 | A | 0.0015 | 1.97 | 13.9 | 14.0 | 0.74 | 1.1 | S 68%, Se 25% |
| 146.6 | A | 0.419 | 16.4 | 134 | 126 | 0.58 | 9.6 | Se 67%, S 31% |
| 147.6 | A | 3.75 | 22.7 | 327 | 343 | 0.26 | 25.7 | S 53%, Se 34% |
| 150.7 | A | 0.0735 | 18.2 | 131 | 129 | 0.72 | 9.3 | S 64% |
| 152.2 | A | 3.31 | 8.44 | 208 | 206 | 0.14 | 14.6 | S 43%, Se 25%, Hf 20% |
| 156.8 | A | 1.08 | 12.5 | 136 | 135 | 0.38 | 9.1 | S 67% |
| 158.6 | A | 0.493 | 7.25 | 73.0 | 72.7 | 0.42 | 4.8 | S 85% |
| 163.5 | A | 0.302 | 11.6 | 94.8 | 103 | 0.58 | 6.5 | S 66%, Ca 19% |
| 176.3 | A | 1.46 | 33.6 | 301 | 291 | 0.50 | 16.1 | S 81% |
| 177.3 | A | 5.09 | 34.3 | 469 | 478 | 0.28 | 26.2 | S 74%, Se 21% |
| 187.1 | A | 21.2 | 22.4 | 1112 | 1045 | 0.06 | 52.4 | S 94% |
| 189.1 | A | 0.546 | 14.8 | 128 | 209 | 0.53 | 10.3 | S 84% |
| 197.4 | A | 7.26 | 22.5 | 484 | 454 | 0.16 | 20.8 | S 83% |
| 200.9 | A | 0.0020 | 4.81 | 33.8 | 38.7 | 0.75 | 1.7 | Ca 49%, S 38% |
| 202.9 | A | 0.0376 | 9.03 | 64.9 | 64.2 | 0.72 | 2.8 | S 80% |
| 208.0 | A | 0.0984 | 7.22 | 55.0 | 53.3 | 0.65 | 2.2 | S 85% |
| 210.0 | A | 0.685 | 30.9 | 247 | 242 | 0.60 | 10.1 | Se 89% |
| 214.6 | A | 2.51 | 13.4 | 207 | 205 | 0.24 | 8.2 | S 86% |
| 215.0 | A | 0.0458 | 17.1 | 122 | 137 | 0.73 | 5.5 | S 79%, Se 18% |
| 222.0 | A | 0.817 | 22.8 | 197 | 213 | 0.53 | 8.1 | S 88% |
| 224.1 | A | 17.2 | 29.0 | 978 | 1064 | 0.10 | 39.8 | S 63%, Se 27% |
| 224.7 | A | 13.0 | 48.0 | 920 | 742 | 0.19 | 27.6 | Se 67%, S 28% |
| 227.6 | A | 4.96 | 17.5 | 345 | 357 | 0.18 | 13.0 | S 95% |
| 231.0 | A | 0.0077 | 8.54 | 60.1 | 87.1 | 0.74 | 3.1 | S 85% |
| 232.5 | A | 0.420 | 15.1 | 125 | 205 | 0.57 | 7.2 | S 83% |
| 235.2 | A | 16.4 | 14.8 | 843 | 791 | 0.06 | 27.4 | Se 93% |
| 236.4 | A | 15.1 | 20.8 | 826 | 727 | 0.08 | 25.0 | S 77%, Hf 17% |
| 242.1 | A | 1.04 | 15.0 | 152 | 169 | 0.42 | 5.6 | S 92% |
| 243.6 | A | 4.68 | 3.51 | 235 | 239 | 0.05 | 7.8 | S 88% |
| 252.2 | A | 2.57 | 6.66 | 162 | 155 | 0.14 | 4.8 | S 76%, Ca 20% |
| 257.0 | A | 0.501 | 23.2 | 185 | 172 | 0.60 | 5.2 | S 91% |
| 258.5 | A | 2.65 | 8.84 | 181 | 158 | 0.17 | 4.7 | S 85% |
| 262.8 | A | 0.479 | 27.0 | 211 | 225 | 0.63 | 6.5 | S 88% |
| 265.1 | A | 4.56 | 18.6 | 335 | 309 | 0.20 | 8.9 | S 84% |
| 269.1 | A | 0.172 | 36.4 | 263 | 313 | 0.71 | 8.8 | S 80% |
| 270.0 | A | 20.5 | 5.67 | 961 | 883 | 0.02 | 24.6 | Se 46%, S 45% |
| 271.7 | A | 1.58 | 17.8 | 196 | 263 | 0.37 | 7.3 | Se 46%, S 41% |
| 276.4 | A | 0.628 | 5.20 | 64.7 | 95.7 | 0.32 | 2.6 | S 80% |
| 278.1 | A | 0.499 | 15.7 | 132 | 131 | 0.55 | 3.5 | S 79% |
| 280.7 | A | 0.480 | 3.18 | 43.8 | 75.1 | 0.28 | 2.0 | S 84% |
| 282.9 | A | 0.0059 | 37.6 | 264 | 249 | 0.75 | 6.5 | S 84% |
| 285.5 | A | 5.56 | 20.9 | 396 | 410 | 0.19 | 10.5 | S 84% |
| 285.7 | A | 8.04 | 9.60 | 429 | 439 | 0.07 | 11.2 | S 89% |
| 289.4 | A | 1.69 | 10.0 | 146 | 134 | 0.26 | 3.3 | S 89% |
| 295.5 | A | 2.03 | 8.12 | 148 | 140 | 0.20 | 3.4 | S 83% |
| 303.2 | A | 1.10 | 6.29 | 93.3 | 137 | 0.25 | 3.2 | S 90% |
| 311.8 | A | 15.6 | 145 | 1721 | 1715 | 0.34 | 38.4 | S 81%, Se 18% |
| 314.0 | A | 8.06 | 37.5 | 625 | 599 | 0.22 | 13.3 | S 84% |
| 330.5 | A | 49.7 | 157 | 3339 | 3311 | 0.16 | 67.9 | S 100%; stretches S–S |
| 340.9 | A | 0.600 | 136 | 980 | 973 | 0.71 | 19.1 | S 77%, Se 22% |
| 357.6 | A | 1.10 | 10.7 | 125 | 234 | 0.35 | 4.3 | S 95% |
| 358.7 | A | 14.7 | 29.0 | 865 | 760 | 0.11 | 13.8 | S 70%, Se 30% |
| 364.8 | A | 2.41 | 15.9 | 220 | 217 | 0.28 | 3.9 | S 78%, Se 21% |
| 373.2 | A | 37.3 | 50.1 | 2028 | 2028 | 0.08 | 34.9 | S 73%, Se 27% |
| 384.6 | A | 69.3 | 423 | 6081 | 6076 | 0.26 | 100.0 | S 100%; stretches S–S |
| 392.3 | A | 5.88 | 19.7 | 403 | 396 | 0.17 | 6.3 | S 79%, Se 20% |
| 430.6 | A | 29.9 | 123 | 2208 | 2202 | 0.20 | 30.9 | S 100%; stretches S–S |
| 444.2 | A | 18.4 | 27.5 | 1020 | 1032 | 0.09 | 13.9 | S 77%, Se 22% |
| 458.3 | A | 11.3 | 10.1 | 580 | 552 | 0.06 | 7.1 | S 100%; stretches S–S |
| 459.2 | A | 13.5 | 91.4 | 1245 | 1228 | 0.28 | 15.8 | S 99%; stretches S–S |
| 465.7 | A | 51.0 | 159 | 3409 | 3451 | 0.16 | 43.5 | S 99%; stretches S–S |
| 500.7 | A | 58.1 | 44.2 | 2926 | 2897 | 0.05 | 33.1 | S 100%; stretches S–S |
| 506.3 | A | 1.86 | 10.1 | 154 | 164 | 0.24 | 1.8 | S 100%; stretches S–S |
| 514.0 | A | 10.8 | 114 | 1289 | 1284 | 0.36 | 14.1 | S 100%; stretches S–S |
| 517.0 | A | 1.39 | 35.4 | 311 | 317 | 0.52 | 3.5 | S 100%; stretches S–S |
| 519.7 | A | 29.2 | 54.1 | 1694 | 1690 | 0.11 | 18.3 | S 100%; stretches S–S |
| 530.1 | A | 8.24 | 80.9 | 937 | 936 | 0.35 | 9.9 | S 100%; stretches S–S |

The Raman tensors are static ones, which hold for a laser well below the crystal's electronic transitions. On its k-mesh, r²SCAN+rVV10 gives a gap of 1.41 eV and a smallest direct gap of 1.44 eV. The r²SCAN run for the field gives a gap of 1.42 eV on its own mesh. The laser's 2.33 eV is above every gap calculated here, so the crystal is likely to absorb the light and scatter it resonantly.

These gaps are only a guide to where absorption starts, since semilocal functionals tend to make gaps too small, a k-mesh can miss the band edges, and excitons are left out. The modes' frequencies and symmetries don't depend on the laser, but the strengths are those of scattering far from resonance, and a spectrum measured with this laser may have different ones.

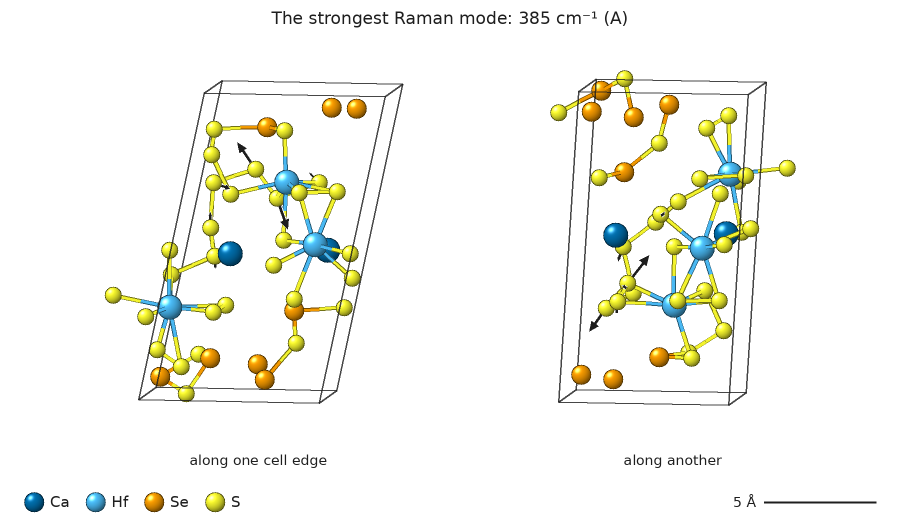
The strongest Raman mode of polymorph S2 of Ca2Hf3Se8S24, at 385 cm⁻¹ (A). Its kinetic energy and motion: S 100%; stretches S–S. The arrows give the atoms' displacements, much enlarged and seen along two edges of the cell. Those under 15% of the largest are left out.

With each line a Lorentzian of 6 cm⁻¹, an assumed width, the spectrum's peaks are as follows, in % of the tallest.

| cm⁻¹ | Height |
| --- | --- |
| 24 | 94.2 |
| 35 | 56.7 |
| 46 | 96.6 |
| 57 | 90.1 |
| 78 | 66.9 |
| 84 | 62.5 |
| 93 | 54.9 |
| 105 | 54.9 |
| 120 | 68.7 |
| 136 | 40.8 |
| 148 | 48.8 |
| 177 | 47.8 |
| 187 | 65.0 |
| 197 | 31.0 |
| 211 | 23.7 |
| 215 | 28.1 |
| 224 | 82.9 |
| 236 | 62.8 |
| 258 | 19.0 |
| 270 | 44.7 |
| 285 | 31.0 |
| 312 | 49.4 |
| 330 | 69.4 |
| 341 | 25.9 |
| 358 | 22.2 |
| 373 | 42.0 |
| 384 | 100.0 |
| 431 | 31.7 |
| 444 | 17.1 |
| 459 | 30.2 |
| 466 | 46.5 |
| 501 | 34.1 |
| 515 | 22.0 |
| 519 | 24.7 |
| 530 | 12.2 |

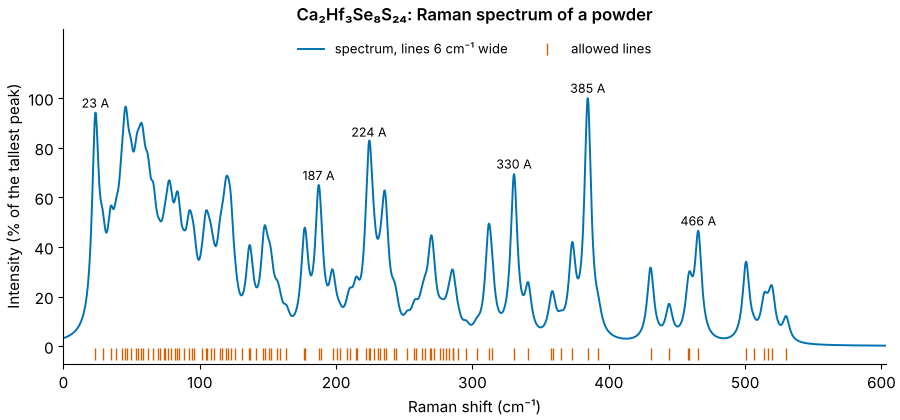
The Stokes Raman spectrum of a powder of polymorph S2 of Ca2Hf3Se8S24, for a laser at 532 nm and 300 K, with resonance left out, with an assumed width of 6 cm⁻¹. The ticks mark every real line that symmetry allows.

## Error bars

The program's estimate of 0.747 Å² is 1% of the largest slope, 68.8 Å². An area goes as a slope's square, so the strongest lines' areas are within about 3%, and weak lines' less well.

The error bars are numerical, and rounded up. They leave out the functional's own error, which is usually the larger, and all effects of temperature.

```
Our DFT code, r²SCAN, the Raman tensors by third-order perturbation theory: 37 atoms (P1 at rest), 3×3×2 k-points, 500 eV, 33 s on one NVIDIA H100 GPU
```

## Limits

The polarisability is the static one. Widths are assumed, and overtones and longitudinal lines are left out.
